# The orderings of DyZnBi2Cl11 on framework F2

The nominal charges in DyZnBi2Cl11 are Dy +3, Zn +2, Bi +3 and Cl -1. This lists ways in which its elements can be arranged on one framework, each relaxed, atoms and cell together. These energies come from a learned interatomic potential, not from DFT, and are for static structures at zero pressure.

Framework F2 was taken from state S22. In its cell of 60 atoms, Dy and Bi share sites, which gives 495 arrangements. With the shared sites taken as alike it has space group P1, and 1 symmetry operations map the cell on itself. Symmetry leaves 495 distinct ones, and all were relaxed.

The mean cell, in Å and degrees: a 3.861, b 20.589, c 21.090, α 109.4, β 90.1, γ 90.2
Its other atoms, in fractional coordinates:
Zn 0.341 0.246 0.110
Zn 0.344 0.292 0.983
Zn 0.835 0.019 0.379
Zn 0.835 0.065 0.253
Cl 0.845 0.724 0.214
Cl 0.842 0.584 0.650
Cl 0.343 0.565 0.883
Cl 0.353 0.431 0.582
Cl 0.844 0.813 0.119
Cl 0.341 0.832 0.892
Cl 0.832 0.630 0.037
Cl 0.335 0.378 0.809
Cl 0.855 0.672 0.826
Cl 0.340 0.739 0.986
Cl 0.841 0.489 0.747
Cl 0.842 0.478 0.473
Cl 0.843 0.309 0.931
Cl 0.842 0.225 0.159
Cl 0.353 0.681 0.327
Cl 0.843 0.571 0.378
Cl 0.339 0.585 0.148
Cl 0.830 0.387 0.293
Cl 0.836 0.126 0.366
Cl 0.346 0.464 0.978
Cl 0.339 0.496 0.244
Cl 0.344 0.353 0.097
Cl 0.847 0.223 0.720
Cl 0.342 0.186 0.997
Cl 0.335 0.002 0.431
Cl 0.351 0.922 0.070
Cl 0.850 0.321 0.631
Cl 0.337 0.339 0.402
Cl 0.843 0.138 0.542
Cl 0.835 0.846 0.382
Cl 0.335 0.086 0.203
Cl 0.347 0.248 0.496
Cl 0.833 0.958 0.266
Cl 0.845 0.970 0.962
Cl 0.828 0.744 0.480
Cl 0.341 0.724 0.717
Cl 0.346 0.170 0.822
Cl 0.838 0.061 0.868
Cl 0.344 0.085 0.645
Cl 0.831 0.878 0.782
Cl 0.330 0.637 0.539
Cl 0.832 0.932 0.554
Cl 0.335 0.989 0.734
Cl 0.335 0.820 0.619
The shared sites:
1 0.765 0.466 0.884
2 0.409 0.590 0.749
3 0.892 0.842 0.993
4 0.291 0.711 0.113
5 0.904 0.599 0.251
6 0.277 0.467 0.371
7 0.893 0.351 0.505
8 0.357 0.217 0.620
9 0.757 0.720 0.618
10 0.235 0.843 0.478
11 0.859 0.092 0.744
12 0.293 0.959 0.860

Each line gives the elements on the shared sites in that order, the space group before relaxing if it isn't P1, the number of arrangements that symmetry makes the same as this one, the relaxed volume in Å³/atom, and the energy in meV per atom above the lowest state of DyZnBi2Cl11 that the search found. These are the 100 lowest of the 495, in no order.

Bi Bi Dy Bi Dy Bi Bi Bi Bi Bi Dy Dy, ×1, 26.38, +1.1
Bi Bi Bi Bi Dy Bi Dy Dy Bi Bi Bi Dy, ×1, 26.36, +1.1
Bi Bi Dy Bi Dy Dy Dy Bi Bi Bi Bi Bi, ×1, 26.42, +1.3
Bi Bi Bi Bi Dy Dy Bi Dy Bi Bi Dy Bi, ×1, 26.37, +0.7
Bi Bi Bi Bi Bi Dy Dy Dy Bi Bi Dy Bi, ×1, 26.41, +0.4
Bi Bi Dy Bi Bi Bi Dy Bi Bi Bi Dy Dy, ×1, 26.40, +0.8
Bi Bi Bi Dy Bi Bi Bi Dy Bi Bi Dy Dy, ×1, 26.34, +0.6
Bi Bi Dy Dy Bi Bi Dy Bi Bi Bi Bi Dy, ×1, 26.39, +1.4
Bi Bi Bi Dy Bi Dy Dy Dy Bi Bi Bi Bi, ×1, 26.39, +0.9
Bi Bi Dy Dy Bi Dy Bi Bi Bi Bi Dy Bi, ×1, 26.35, +1.1
Bi Bi Bi Dy Dy Dy Bi Dy Bi Bi Bi Bi, ×1, 26.38, +0.8
Bi Dy Bi Bi Bi Bi Dy Dy Bi Bi Bi Dy, ×1, 26.35, +2.2
Bi Bi Dy Dy Dy Bi Bi Bi Bi Bi Bi Dy, ×1, 26.46, +0.9
Bi Dy Bi Bi Bi Dy Bi Dy Bi Bi Dy Bi, ×1, 26.31, +2.1
Bi Bi Bi Dy Dy Bi Bi Dy Dy Bi Bi Bi, ×1, 26.32, +2.2
Bi Bi Bi Dy Bi Bi Dy Dy Dy Bi Bi Bi, ×1, 26.32, +2.2
Bi Bi Bi Bi Bi Dy Bi Dy Dy Bi Bi Dy, ×1, 26.31, +2.2
Bi Bi Bi Bi Bi Bi Dy Dy Dy Bi Dy Bi, ×1, 26.34, +1.7
Bi Bi Bi Bi Dy Bi Bi Dy Dy Bi Dy Bi, ×1, 26.30, +2.0
Bi Bi Dy Bi Bi Dy Bi Dy Bi Bi Dy Bi, ×1, 26.32, +1.0
Bi Bi Dy Bi Bi Bi Dy Dy Bi Bi Bi Dy, ×1, 26.40, +0.8
Bi Bi Dy Bi Dy Bi Bi Dy Bi Bi Bi Dy, ×1, 26.37, +1.2
Bi Bi Bi Bi Dy Bi Dy Bi Bi Bi Dy Dy, ×1, 26.36, +1.0
Bi Dy Bi Bi Bi Bi Dy Bi Bi Bi Dy Dy, ×1, 26.35, +2.2
Bi Bi Bi Dy Dy Dy Bi Bi Bi Bi Dy Bi, ×1, 26.36, +1.1
Bi Bi Bi Dy Dy Bi Dy Bi Bi Bi Bi Dy, ×1, 26.38, +1.3
Bi Bi Bi Dy Bi Dy Dy Bi Bi Bi Dy Bi, ×1, 26.36, +1.1
Bi Bi Dy Dy Bi Dy Bi Dy Bi Bi Bi Bi, ×1, 26.36, +1.1
Bi Bi Dy Bi Bi Bi Bi Dy Dy Bi Dy Bi, ×1, 26.31, +1.9
Bi Bi Bi Dy Bi Dy Dy Bi Bi Bi Bi Dy, ×1, 26.31, +1.8
Bi Bi Dy Dy Bi Bi Dy Dy Bi Bi Bi Bi, ×1, 26.39, +0.8
Bi Bi Dy Dy Dy Bi Bi Dy Bi Bi Bi Bi, ×1, 26.38, +0.9
Bi Bi Bi Dy Dy Bi Dy Bi Bi Bi Dy Bi, ×1, 26.36, +1.0
Bi Dy Dy Bi Bi Bi Bi Dy Bi Bi Dy Bi, ×1, 26.31, +2.1
Bi Bi Bi Dy Dy Dy Bi Bi Bi Bi Bi Dy, ×1, 26.38, +1.6
Bi Bi Bi Bi Dy Dy Bi Bi Bi Bi Dy Dy, ×1, 26.37, +1.1
Bi Bi Dy Bi Dy Bi Bi Dy Bi Bi Dy Bi, ×1, 26.32, +0.9
Bi Bi Dy Bi Bi Bi Dy Dy Bi Bi Dy Bi, ×1, 26.36, +0.7
Bi Bi Bi Bi Bi Dy Dy Bi Bi Bi Dy Dy, ×1, 26.41, +0.8
Bi Bi Dy Bi Bi Dy Bi Dy Bi Bi Bi Dy, ×1, 26.37, +1.1
Bi Bi Dy Bi Bi Bi Bi Dy Dy Bi Bi Dy, ×1, 26.34, +2.1
Bi Bi Bi Bi Bi Bi Dy Bi Dy Bi Dy Dy, ×1, 26.34, +2.0
Bi Bi Bi Dy Dy Bi Bi Bi Dy Bi Bi Dy, ×1, 26.36, +2.1
Bi Bi Dy Dy Dy Bi Bi Bi Bi Bi Dy Bi, ×1, 26.37, +1.1
Bi Bi Bi Dy Dy Bi Dy Dy Bi Bi Bi Bi, ×1, 26.38, +0.7
Bi Dy Bi Bi Bi Bi Dy Dy Bi Bi Dy Bi, ×1, 26.35, +1.7
Bi Bi Dy Dy Bi Dy Bi Bi Bi Bi Bi Dy, ×1, 26.37, +1.7
Bi Bi Dy Dy Bi Bi Dy Bi Bi Bi Dy Bi, ×1, 26.36, +1.0
Bi Bi Bi Bi Bi Dy Dy Dy Bi Bi Bi Dy, ×1, 26.40, +0.8
Bi Bi Dy Bi Bi Dy Bi Bi Bi Bi Dy Dy, ×1, 26.38, +1.2
Bi Dy Bi Dy Bi Bi Dy Dy Bi Bi Bi Bi, ×1, 26.34, +2.2
Bi Bi Bi Bi Dy Dy Bi Dy Bi Bi Bi Dy, ×1, 26.36, +1.1
Bi Bi Bi Bi Dy Bi Dy Dy Bi Bi Dy Bi, ×1, 26.35, +0.6
Bi Bi Dy Bi Bi Bi Bi Bi Dy Bi Dy Dy, ×1, 26.39, +1.7
Bi Bi Bi Bi Bi Bi Dy Dy Dy Bi Bi Dy, ×1, 26.34, +2.0
Bi Bi Bi Bi Bi Dy Bi Dy Dy Bi Dy Bi, ×1, 26.30, +1.9
Bi Bi Dy Dy Bi Bi Bi Bi Dy Bi Bi Dy, ×1, 26.41, +2.0
Bi Bi Bi Bi Bi Dy Dy Bi Dy Bi Dy Bi, ×1, 26.35, +2.1
Bi Bi Bi Dy Bi Bi Bi Bi Dy Bi Dy Dy, ×1, 26.32, +2.2
Bi Bi Dy Dy Bi Bi Bi Dy Bi Bi Dy Bi, ×1, 26.36, +0.7
Bi Bi Bi Dy Bi Dy Bi Bi Bi Bi Dy Dy, ×1, 26.34, +1.2
Bi Bi Dy Bi Dy Bi Dy Dy Bi Bi Bi Bi, ×1, 26.36, +1.1
Bi Bi Bi Bi Dy Dy Dy Bi Bi Bi Bi Dy, ×1, 26.41, +1.5
Bi Bi Bi Bi Dy Dy Bi Dy Dy Bi Bi Bi, ×1, 26.34, +2.1
Bi Bi Bi Bi Bi Dy Dy Dy Dy Bi Bi Bi, ×1, 26.39, +1.8
Bi Bi Bi Bi Bi Bi Bi Dy Dy Bi Dy Dy, ×1, 26.34, +1.6
Bi Bi Dy Dy Dy Bi Dy Bi Bi Bi Bi Bi, ×1, 26.39, +1.3
Bi Bi Bi Dy Dy Bi Bi Dy Bi Bi Dy Bi, ×1, 26.34, +0.5
Bi Bi Bi Dy Bi Bi Dy Dy Bi Bi Dy Bi, ×1, 26.35, +0.7
Bi Bi Bi Dy Bi Dy Bi Dy Bi Bi Bi Dy, ×1, 26.32, +1.1
Bi Bi Bi Bi Bi Dy Bi Dy Bi Bi Dy Dy, ×1, 26.36, +0.7
Bi Bi Dy Bi Bi Dy Dy Bi Bi Bi Bi Dy, ×1, 26.41, +1.4
Bi Bi Dy Bi Dy Bi Dy Bi Bi Bi Dy Bi, ×1, 26.33, +1.2
Bi Bi Dy Bi Dy Dy Bi Bi Bi Bi Bi Dy, ×1, 26.39, +1.7
Bi Dy Bi Dy Bi Bi Bi Dy Bi Bi Dy Bi, ×1, 26.30, +2.2
Bi Bi Bi Dy Bi Bi Bi Dy Dy Bi Dy Bi, ×1, 26.29, +2.0
Bi Bi Bi Bi Dy Bi Dy Dy Dy Bi Bi Bi, ×1, 26.34, +2.1
Bi Bi Dy Bi Dy Dy Bi Bi Bi Bi Dy Bi, ×1, 26.34, +1.4
Bi Bi Bi Bi Dy Dy Dy Dy Bi Bi Bi Bi, ×1, 26.45, +0.7
Bi Bi Dy Bi Dy Bi Dy Bi Bi Bi Bi Dy, ×1, 26.37, +1.5
Bi Bi Bi Bi Dy Bi Bi Dy Bi Bi Dy Dy, ×1, 26.35, +0.7
Bi Bi Bi Bi Bi Bi Dy Dy Bi Bi Dy Dy, ×1, 26.41, +0.2
Bi Bi Dy Bi Bi Dy Dy Bi Bi Bi Dy Bi, ×1, 26.37, +1.1
Bi Bi Bi Dy Bi Dy Bi Dy Bi Bi Dy Bi, ×1, 26.32, +0.8
Bi Bi Dy Dy Bi Dy Dy Bi Bi Bi Bi Bi, ×1, 26.41, +1.4
Bi Bi Bi Dy Bi Bi Dy Dy Bi Bi Bi Dy, ×1, 26.34, +1.0
Bi Bi Dy Dy Bi Bi Bi Bi Bi Bi Dy Dy, ×1, 26.42, +0.9
Bi Dy Bi Bi Bi Dy Dy Dy Bi Bi Bi Bi, ×1, 26.41, +1.9
Bi Bi Bi Dy Dy Bi Bi Dy Bi Bi Bi Dy, ×1, 26.35, +1.0
Bi Bi Dy Dy Dy Dy Bi Bi Bi Bi Bi Bi, ×1, 26.46, +0.9
Bi Dy Bi Bi Bi Bi Bi Dy Bi Bi Dy Dy, ×1, 26.35, +1.8
Bi Bi Dy Bi Bi Bi Dy Dy Dy Bi Bi Bi, ×1, 26.34, +2.2
Bi Bi Dy Bi Bi Bi Bi Dy Bi Bi Dy Dy, ×1, 26.42, +0.4
Bi Bi Dy Bi Bi Dy Dy Dy Bi Bi Bi Bi, ×1, 26.40, +1.0
Bi Bi Dy Bi Dy Dy Bi Dy Bi Bi Bi Bi, ×1, 26.37, +1.2
Bi Bi Bi Bi Dy Dy Dy Bi Bi Bi Dy Bi, ×1, 26.40, +0.9
Bi Bi Bi Dy Dy Bi Bi Bi Bi Bi Dy Dy, ×1, 26.38, +0.7
Bi Bi Bi Dy Dy Dy Dy Bi Bi Bi Bi Bi, ×1, 26.45, +1.1
Bi Bi Bi Dy Bi Bi Dy Bi Bi Bi Dy Dy, ×1, 26.36, +1.0
Bi Bi Dy Dy Bi Bi Bi Dy Bi Bi Bi Dy, ×1, 26.39, +0.9

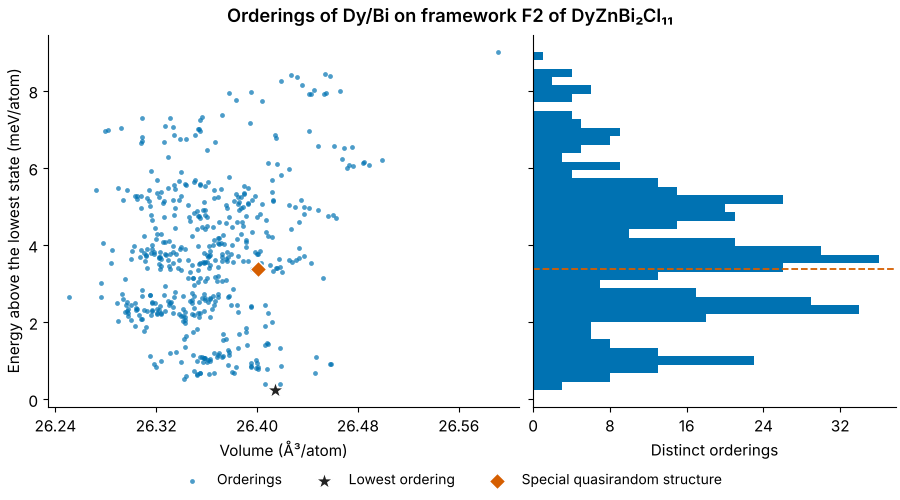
The 495 distinct orderings of Dy/Bi in the 60-atom cell of framework F2 lie from +0.2 to +9.0 meV/atom once relaxed. The special quasirandom structure lies at +3.4. The mean over all arrangements is +3.7.
